# Molecular dynamics: survival, melting and thermal motion: NaCuAgAuO2, polymorph F1 (part 2 of 2)

Calculated in a learned interatomic potential, except where DFT or a functional is named.

The nominal charges in NaCuAgAuO2 are Na +1, Cu +1, Ag +1, Au +1 and O -2.

## Radial distributions

At 800 K:

| r (Å) | O–O | O–Na | O–Cu | O–Ag | O–Au | Na–Na | Na–Cu | Na–Ag | Na–Au | Cu–Cu | Cu–Ag | Cu–Au | Ag–Ag | Ag–Au | Au–Au |
| --- | --- | --- | --- | --- | --- | --- | --- | --- | --- | --- | --- | --- | --- | --- | --- |
| 1.65 | 0 | 0 | 0.16 | 0 | 0 | 0 | 0 | 0 | 0 | 0 | 0 | 0 | 0 | 0 | 0 |
| 1.75 | 0 | 0 | 5.94 | 0 | 0 | 0 | 0 | 0 | 0 | 0 | 0 | 0 | 0 | 0 | 0 |
| 1.85 | 0 | 0 | 16.51 | 0 | 0 | 0 | 0 | 0 | 0 | 0 | 0 | 0 | 0 | 0 | 0 |
| 1.95 | 0 | 0.16 | 11.32 | 0.06 | 0 | 0 | 0 | 0 | 0 | 0 | 0 | 0 | 0 | 0 | 0 |
| 2.05 | 0 | 1.40 | 3.55 | 0.51 | 0 | 0 | 0 | 0 | 0 | 0 | 0 | 0 | 0 | 0 | 0 |
| 2.15 | 0.02 | 4.75 | 0.64 | 1.58 | 0 | 0 | 0 | 0 | 0 | 0 | 0 | 0 | 0 | 0 | 0 |
| 2.25 | 0.20 | 7.55 | 0.13 | 1.84 | 0 | 0.02 | 0 | 0 | 0 | 0 | 0 | 0 | 0 | 0 | 0 |
| 2.35 | 0.85 | 7.17 | 0.02 | 1.35 | 0 | 0.07 | 0 | 0 | 0 | 0 | 0 | 0 | 0 | 0 | 0 |
| 2.45 | 1.84 | 4.82 | 0.01 | 0.67 | 0 | 0.29 | 0 | 0 | 0 | 0 | 0.01 | 0 | 0.15 | 0.06 | 0.07 |
| 2.55 | 2.02 | 2.75 | 0.02 | 0.32 | 0 | 1.13 | 0.04 | 0 | 0 | 0.08 | 0.03 | 0 | 1.06 | 0.88 | 1.05 |
| 2.65 | 2.07 | 1.25 | 0.03 | 0.11 | 0 | 2.24 | 0.21 | 0 | 0 | 1.34 | 0.20 | 0 | 3.68 | 3.33 | 4.86 |
| 2.75 | 2.31 | 0.65 | 0.05 | 0.08 | 0 | 3.20 | 0.84 | 0.02 | 0 | 5.72 | 0.63 | 0 | 6.58 | 6.56 | 11.51 |
| 2.85 | 2.20 | 0.34 | 0.10 | 0.04 | 0 | 3.84 | 2.42 | 0.04 | 0 | 6.39 | 1.33 | 0 | 6.71 | 7.42 | 15.60 |
| 2.95 | 1.56 | 0.24 | 0.14 | 0.05 | 0 | 3.78 | 4.07 | 0.14 | 0 | 3.10 | 2.16 | 0 | 5.64 | 5.97 | 13.47 |
| 3.05 | 0.75 | 0.23 | 0.24 | 0.11 | 0 | 2.88 | 4.94 | 0.31 | 0 | 0.51 | 2.99 | 0 | 3.70 | 4.11 | 8.68 |
| 3.15 | 0.46 | 0.22 | 0.39 | 0.22 | 0 | 2.14 | 4.49 | 0.56 | 0 | 0.08 | 2.79 | 0 | 2.35 | 2.23 | 4.95 |
| 3.25 | 0.63 | 0.33 | 0.47 | 0.45 | 0 | 1.92 | 3.45 | 0.92 | 0 | 0.15 | 2.11 | 0 | 1.36 | 1.13 | 2.43 |
| 3.35 | 1.12 | 0.50 | 0.63 | 0.80 | 0 | 1.80 | 2.60 | 1.33 | 0 | 0.29 | 1.17 | 0 | 0.78 | 0.51 | 1.04 |
| 3.45 | 1.62 | 0.71 | 0.58 | 1.15 | 0 | 1.82 | 1.95 | 1.73 | 0 | 0.63 | 0.53 | 0 | 0.51 | 0.21 | 0.44 |
| 3.55 | 2.26 | 0.88 | 0.62 | 1.43 | 0 | 1.74 | 1.27 | 1.72 | 0 | 1.09 | 0.19 | 0 | 0.47 | 0.12 | 0.26 |
| 3.65 | 3.19 | 1.05 | 0.59 | 1.54 | 0 | 1.60 | 0.98 | 1.56 | 0 | 1.54 | 0.06 | 0 | 0.80 | 0.11 | 0.48 |
| 3.75 | 3.41 | 1.11 | 0.57 | 1.40 | 0 | 1.60 | 0.88 | 1.10 | 0 | 2.15 | 0.02 | 0.01 | 1.08 | 0.17 | 0.77 |
| 3.85 | 2.83 | 1.14 | 0.58 | 1.14 | 0 | 1.10 | 1.40 | 0.77 | 0 | 2.20 | 0 | 0.02 | 1.57 | 0.35 | 1.49 |
| 3.95 | 1.97 | 0.98 | 0.74 | 0.83 | 0 | 0.87 | 2.77 | 0.41 | 0 | 2.09 | 0 | 0.05 | 2.18 | 0.47 | 2.43 |
| 4.05 | 1.44 | 0.96 | 1.00 | 0.55 | 0.01 | 0.55 | 4.07 | 0.19 | 0 | 1.46 | 0 | 0.12 | 2.25 | 0.68 | 2.83 |
| 4.15 | 1.06 | 1.05 | 1.50 | 0.44 | 0.04 | 0.34 | 4.15 | 0.08 | 0 | 1.08 | 0 | 0.20 | 2.21 | 0.73 | 3.04 |
| 4.25 | 0.93 | 1.57 | 2.48 | 0.42 | 0.08 | 0.20 | 3.26 | 0.04 | 0.01 | 0.59 | 0 | 0.31 | 1.93 | 0.64 | 2.35 |
| 4.35 | 0.97 | 2.36 | 3.53 | 0.56 | 0.21 | 0.15 | 1.97 | 0.02 | 0.01 | 0.31 | 0.02 | 0.37 | 1.57 | 0.48 | 1.60 |
| 4.45 | 0.94 | 3.15 | 3.48 | 0.70 | 0.44 | 0.12 | 0.95 | 0.01 | 0.04 | 0.11 | 0.03 | 0.37 | 0.99 | 0.52 | 0.86 |
| 4.55 | 0.92 | 3.55 | 2.53 | 0.86 | 0.68 | 0.16 | 0.44 | 0.01 | 0.07 | 0.04 | 0.12 | 0.20 | 0.59 | 0.79 | 0.61 |
| 4.65 | 0.72 | 3.23 | 1.83 | 0.89 | 0.98 | 0.27 | 0.27 | 0.04 | 0.11 | 0.01 | 0.25 | 0.12 | 0.34 | 1.59 | 0.93 |
| 4.75 | 0.56 | 2.49 | 1.73 | 0.85 | 1.05 | 0.44 | 0.24 | 0.08 | 0.16 | 0 | 0.55 | 0.13 | 0.13 | 2.94 | 1.71 |
| 4.85 | 0.42 | 1.72 | 2.20 | 0.75 | 0.92 | 0.71 | 0.37 | 0.20 | 0.23 | 0.01 | 1.01 | 0.17 | 0.06 | 4.32 | 2.99 |
| 4.95 | 0.43 | 1.24 | 2.55 | 0.53 | 0.71 | 0.93 | 0.62 | 0.35 | 0.23 | 0.03 | 1.45 | 0.41 | 0.03 | 5.31 | 3.71 |
| 5.05 | 0.53 | 0.94 | 2.44 | 0.38 | 0.44 | 1.30 | 0.74 | 0.55 | 0.23 | 0.12 | 1.58 | 0.67 | 0.02 | 5.34 | 3.77 |
| 5.15 | 0.75 | 0.77 | 1.89 | 0.28 | 0.26 | 1.51 | 1.01 | 0.82 | 0.19 | 0.32 | 1.73 | 0.95 | 0.03 | 4.52 | 3.19 |
| 5.25 | 1.09 | 0.74 | 1.27 | 0.23 | 0.12 | 1.78 | 1.20 | 1.17 | 0.21 | 0.84 | 1.57 | 0.98 | 0.11 | 3.43 | 2.34 |
| 5.35 | 1.47 | 0.73 | 0.80 | 0.26 | 0.05 | 1.99 | 1.38 | 1.36 | 0.26 | 1.64 | 1.20 | 0.79 | 0.33 | 2.15 | 1.64 |
| 5.45 | 1.85 | 0.76 | 0.45 | 0.34 | 0.03 | 2.14 | 1.42 | 1.46 | 0.37 | 2.67 | 0.77 | 0.55 | 0.64 | 1.49 | 1.29 |
| 5.55 | 2.08 | 0.79 | 0.24 | 0.41 | 0.03 | 2.29 | 1.48 | 1.36 | 0.52 | 3.77 | 0.54 | 0.36 | 1.01 | 1.28 | 1.32 |
| 5.65 | 2.02 | 0.79 | 0.10 | 0.48 | 0.07 | 2.10 | 1.53 | 1.08 | 0.64 | 3.91 | 0.35 | 0.31 | 1.28 | 1.31 | 1.48 |
| 5.75 | 1.74 | 1.00 | 0.06 | 0.52 | 0.13 | 2.08 | 1.36 | 0.88 | 0.67 | 2.89 | 0.30 | 0.49 | 1.25 | 1.49 | 1.44 |
| 5.85 | 1.49 | 1.20 | 0.05 | 0.59 | 0.30 | 1.86 | 1.19 | 0.65 | 0.65 | 1.91 | 0.29 | 0.65 | 1.24 | 1.47 | 1.11 |
| 5.95 | 1.29 | 1.46 | 0.11 | 0.68 | 0.53 | 1.67 | 1.05 | 0.48 | 0.53 | 1.38 | 0.34 | 0.74 | 1.25 | 1.30 | 1.02 |

At 1025 K:

| r (Å) | O–O | O–Na | O–Cu | O–Ag | O–Au | Na–Na | Na–Cu | Na–Ag | Na–Au | Cu–Cu | Cu–Ag | Cu–Au | Ag–Ag | Ag–Au | Au–Au |
| --- | --- | --- | --- | --- | --- | --- | --- | --- | --- | --- | --- | --- | --- | --- | --- |
| 1.65 | 0 | 0 | 0.33 | 0 | 0 | 0 | 0 | 0 | 0 | 0 | 0 | 0 | 0 | 0 | 0 |
| 1.75 | 0 | 0 | 6.32 | 0 | 0 | 0 | 0 | 0 | 0 | 0 | 0 | 0 | 0 | 0 | 0 |
| 1.85 | 0 | 0.02 | 15.63 | 0 | 0 | 0 | 0 | 0 | 0 | 0 | 0 | 0 | 0 | 0 | 0 |
| 1.95 | 0 | 0.32 | 10.77 | 0.13 | 0 | 0 | 0 | 0 | 0 | 0 | 0 | 0 | 0 | 0 | 0 |
| 2.05 | 0 | 1.98 | 4.21 | 0.63 | 0 | 0 | 0 | 0 | 0 | 0 | 0 | 0 | 0 | 0 | 0 |
| 2.15 | 0.04 | 4.81 | 1.02 | 1.49 | 0 | 0.02 | 0 | 0 | 0 | 0 | 0 | 0 | 0 | 0 | 0 |
| 2.25 | 0.23 | 6.37 | 0.26 | 1.66 | 0 | 0.03 | 0 | 0 | 0 | 0 | 0 | 0 | 0 | 0 | 0 |
| 2.35 | 0.94 | 6.50 | 0.06 | 1.21 | 0 | 0.20 | 0 | 0 | 0 | 0 | 0 | 0 | 0.02 | 0 | 0.01 |
| 2.45 | 1.70 | 4.81 | 0.01 | 0.76 | 0 | 0.57 | 0.01 | 0 | 0 | 0 | 0.02 | 0 | 0.44 | 0.16 | 0.23 |
| 2.55 | 2.04 | 2.91 | 0.02 | 0.35 | 0 | 1.11 | 0.06 | 0 | 0 | 0.16 | 0.17 | 0 | 1.65 | 1.16 | 1.43 |
| 2.65 | 2.07 | 1.71 | 0.04 | 0.18 | 0 | 2.22 | 0.39 | 0.02 | 0 | 1.57 | 0.36 | 0 | 4.02 | 3.54 | 6.32 |
| 2.75 | 2.25 | 0.88 | 0.06 | 0.13 | 0 | 3.21 | 1.05 | 0.02 | 0 | 4.92 | 0.81 | 0 | 5.86 | 5.68 | 11.61 |
| 2.85 | 2.04 | 0.48 | 0.11 | 0.08 | 0 | 3.32 | 2.45 | 0.12 | 0 | 6.28 | 1.45 | 0 | 6.11 | 6.51 | 13.12 |
| 2.95 | 1.58 | 0.32 | 0.19 | 0.10 | 0 | 3.40 | 3.82 | 0.20 | 0 | 3.44 | 2.05 | 0 | 4.94 | 5.59 | 11.79 |
| 3.05 | 0.97 | 0.26 | 0.27 | 0.19 | 0 | 2.73 | 4.52 | 0.40 | 0 | 0.83 | 2.40 | 0 | 3.76 | 3.88 | 8.48 |
| 3.15 | 0.66 | 0.31 | 0.33 | 0.33 | 0 | 2.63 | 4.17 | 0.61 | 0 | 0.16 | 2.46 | 0 | 2.60 | 2.48 | 5.24 |
| 3.25 | 0.76 | 0.36 | 0.46 | 0.49 | 0 | 1.99 | 3.36 | 0.86 | 0 | 0.13 | 1.98 | 0 | 1.52 | 1.64 | 3.16 |
| 3.35 | 1.04 | 0.49 | 0.50 | 0.85 | 0 | 2.01 | 2.69 | 1.24 | 0 | 0.36 | 1.36 | 0 | 1.13 | 0.85 | 1.70 |
| 3.45 | 1.47 | 0.64 | 0.53 | 1.05 | 0 | 1.86 | 1.95 | 1.47 | 0 | 0.66 | 0.72 | 0 | 0.84 | 0.51 | 1.13 |
| 3.55 | 2.11 | 0.81 | 0.58 | 1.30 | 0 | 1.68 | 1.44 | 1.48 | 0 | 1.01 | 0.35 | 0 | 0.86 | 0.35 | 0.66 |
| 3.65 | 3.05 | 0.97 | 0.55 | 1.39 | 0 | 1.43 | 1.11 | 1.37 | 0 | 1.52 | 0.17 | 0 | 1.04 | 0.21 | 0.70 |
| 3.75 | 3.17 | 1.03 | 0.60 | 1.23 | 0 | 1.27 | 1.14 | 1.14 | 0 | 1.93 | 0.05 | 0.01 | 1.19 | 0.21 | 1.07 |
| 3.85 | 2.67 | 1.08 | 0.63 | 1.11 | 0 | 1.26 | 1.74 | 0.83 | 0 | 1.74 | 0.02 | 0.03 | 1.53 | 0.25 | 1.56 |
| 3.95 | 2.04 | 1.08 | 0.79 | 0.85 | 0.01 | 0.84 | 2.63 | 0.61 | 0 | 1.97 | 0 | 0.06 | 1.75 | 0.44 | 2.12 |
| 4.05 | 1.57 | 1.00 | 0.99 | 0.68 | 0.02 | 0.56 | 3.55 | 0.30 | 0 | 1.61 | 0.01 | 0.11 | 1.88 | 0.52 | 2.43 |
| 4.15 | 1.19 | 1.23 | 1.45 | 0.61 | 0.05 | 0.50 | 3.73 | 0.18 | 0.01 | 1.17 | 0.01 | 0.19 | 1.83 | 0.61 | 2.51 |
| 4.25 | 1.03 | 1.67 | 2.31 | 0.54 | 0.11 | 0.30 | 3.10 | 0.10 | 0.01 | 0.80 | 0.01 | 0.30 | 1.76 | 0.62 | 2.17 |
| 4.35 | 0.97 | 2.30 | 3.23 | 0.61 | 0.23 | 0.25 | 2.17 | 0.04 | 0.02 | 0.45 | 0.04 | 0.31 | 1.51 | 0.64 | 1.75 |
| 4.45 | 1.00 | 2.96 | 3.31 | 0.68 | 0.42 | 0.19 | 1.32 | 0.03 | 0.03 | 0.22 | 0.09 | 0.28 | 1.11 | 0.81 | 1.18 |
| 4.55 | 0.90 | 3.17 | 2.70 | 0.77 | 0.62 | 0.21 | 0.67 | 0.04 | 0.07 | 0.11 | 0.19 | 0.25 | 0.75 | 1.12 | 1.11 |
| 4.65 | 0.79 | 3.06 | 2.07 | 0.76 | 0.82 | 0.35 | 0.44 | 0.07 | 0.08 | 0.04 | 0.37 | 0.17 | 0.52 | 1.83 | 1.30 |
| 4.75 | 0.62 | 2.48 | 1.93 | 0.79 | 0.91 | 0.52 | 0.39 | 0.15 | 0.14 | 0.01 | 0.66 | 0.16 | 0.26 | 2.76 | 1.96 |
| 4.85 | 0.51 | 1.86 | 2.17 | 0.70 | 0.83 | 0.80 | 0.43 | 0.25 | 0.16 | 0.01 | 0.98 | 0.25 | 0.17 | 3.78 | 2.61 |
| 4.95 | 0.47 | 1.46 | 2.35 | 0.55 | 0.70 | 0.91 | 0.57 | 0.40 | 0.21 | 0.05 | 1.24 | 0.40 | 0.08 | 4.57 | 3.30 |
| 5.05 | 0.57 | 1.06 | 2.33 | 0.43 | 0.51 | 1.20 | 0.71 | 0.59 | 0.21 | 0.15 | 1.43 | 0.64 | 0.07 | 4.66 | 3.32 |
| 5.15 | 0.75 | 0.87 | 1.88 | 0.34 | 0.35 | 1.35 | 0.99 | 0.83 | 0.22 | 0.38 | 1.51 | 0.79 | 0.09 | 4.13 | 2.84 |
| 5.25 | 0.99 | 0.80 | 1.39 | 0.30 | 0.22 | 1.60 | 1.16 | 0.92 | 0.23 | 0.79 | 1.44 | 0.79 | 0.21 | 3.43 | 2.32 |
| 5.35 | 1.36 | 0.77 | 0.93 | 0.30 | 0.11 | 1.86 | 1.31 | 1.17 | 0.28 | 1.43 | 1.15 | 0.79 | 0.44 | 2.53 | 1.95 |
| 5.45 | 1.71 | 0.75 | 0.62 | 0.34 | 0.07 | 2.07 | 1.39 | 1.28 | 0.35 | 2.28 | 0.86 | 0.64 | 0.72 | 2.02 | 1.64 |
| 5.55 | 1.89 | 0.77 | 0.33 | 0.39 | 0.07 | 2.12 | 1.45 | 1.25 | 0.48 | 3.32 | 0.68 | 0.46 | 1.03 | 1.67 | 1.58 |
| 5.65 | 1.95 | 0.87 | 0.19 | 0.47 | 0.11 | 2.20 | 1.41 | 1.12 | 0.55 | 3.72 | 0.49 | 0.41 | 1.13 | 1.53 | 1.57 |
| 5.75 | 1.81 | 0.98 | 0.09 | 0.52 | 0.17 | 2.07 | 1.27 | 0.97 | 0.60 | 3.30 | 0.37 | 0.50 | 1.22 | 1.51 | 1.41 |
| 5.85 | 1.58 | 1.22 | 0.08 | 0.62 | 0.31 | 1.98 | 1.17 | 0.74 | 0.58 | 2.17 | 0.32 | 0.59 | 1.34 | 1.38 | 1.31 |
| 5.95 | 1.41 | 1.33 | 0.13 | 0.67 | 0.48 | 1.80 | 1.16 | 0.60 | 0.57 | 1.63 | 0.37 | 0.64 | 1.37 | 1.24 | 1.24 |

At 1275 K:

| r (Å) | O–O | O–Na | O–Cu | O–Ag | O–Au | Na–Na | Na–Cu | Na–Ag | Na–Au | Cu–Cu | Cu–Ag | Cu–Au | Ag–Ag | Ag–Au | Au–Au |
| --- | --- | --- | --- | --- | --- | --- | --- | --- | --- | --- | --- | --- | --- | --- | --- |
| 1.65 | 0 | 0 | 0.59 | 0 | 0 | 0 | 0 | 0 | 0 | 0 | 0 | 0 | 0 | 0 | 0 |
| 1.75 | 0 | 0 | 6.82 | 0 | 0 | 0 | 0 | 0 | 0 | 0 | 0 | 0 | 0 | 0 | 0 |
| 1.85 | 0 | 0.05 | 14.66 | 0.01 | 0 | 0 | 0 | 0 | 0 | 0 | 0 | 0 | 0 | 0 | 0 |
| 1.95 | 0 | 0.46 | 10.93 | 0.10 | 0 | 0 | 0 | 0 | 0 | 0 | 0 | 0 | 0 | 0 | 0 |
| 2.05 | 0.01 | 2.09 | 4.45 | 0.67 | 0 | 0 | 0 | 0 | 0 | 0 | 0 | 0 | 0 | 0 | 0 |
| 2.15 | 0.05 | 4.40 | 1.44 | 1.55 | 0 | 0.05 | 0 | 0 | 0 | 0 | 0 | 0 | 0 | 0 | 0 |
| 2.25 | 0.28 | 5.81 | 0.41 | 1.47 | 0 | 0.08 | 0 | 0 | 0 | 0 | 0 | 0 | 0 | 0 | 0 |
| 2.35 | 0.95 | 5.61 | 0.10 | 1.15 | 0 | 0.23 | 0 | 0 | 0 | 0 | 0 | 0 | 0.07 | 0.03 | 0.03 |
| 2.45 | 1.67 | 4.45 | 0.04 | 0.80 | 0 | 0.61 | 0.05 | 0 | 0 | 0.02 | 0.06 | 0 | 0.63 | 0.35 | 0.46 |
| 2.55 | 2.02 | 3.18 | 0.04 | 0.41 | 0 | 1.41 | 0.17 | 0.01 | 0 | 0.32 | 0.17 | 0 | 2.15 | 1.74 | 2.90 |
| 2.65 | 2.13 | 2.17 | 0.05 | 0.23 | 0 | 1.96 | 0.50 | 0.02 | 0 | 1.95 | 0.51 | 0 | 4.25 | 3.54 | 6.91 |
| 2.75 | 2.25 | 1.28 | 0.07 | 0.18 | 0 | 3.00 | 1.27 | 0.08 | 0 | 4.69 | 0.96 | 0 | 5.33 | 5.33 | 10.85 |
| 2.85 | 2.07 | 0.80 | 0.09 | 0.14 | 0 | 3.11 | 2.31 | 0.17 | 0 | 5.86 | 1.56 | 0 | 5.39 | 5.56 | 12.08 |
| 2.95 | 1.50 | 0.53 | 0.13 | 0.24 | 0 | 3.20 | 3.43 | 0.29 | 0 | 3.60 | 1.91 | 0 | 4.76 | 4.56 | 10.09 |
| 3.05 | 1.08 | 0.44 | 0.17 | 0.31 | 0 | 2.88 | 3.96 | 0.43 | 0 | 1.13 | 1.99 | 0 | 3.80 | 3.75 | 7.53 |
| 3.15 | 0.73 | 0.40 | 0.24 | 0.45 | 0 | 2.54 | 3.92 | 0.65 | 0 | 0.27 | 2.06 | 0 | 2.89 | 2.58 | 5.52 |
| 3.25 | 0.74 | 0.44 | 0.33 | 0.58 | 0 | 1.93 | 3.45 | 0.92 | 0 | 0.17 | 1.85 | 0 | 1.98 | 1.86 | 3.60 |
| 3.35 | 0.89 | 0.55 | 0.36 | 0.79 | 0 | 1.79 | 2.70 | 0.97 | 0 | 0.30 | 1.38 | 0 | 1.58 | 1.31 | 2.46 |
| 3.45 | 1.34 | 0.60 | 0.38 | 0.94 | 0 | 1.61 | 2.00 | 1.10 | 0 | 0.52 | 0.91 | 0 | 1.30 | 0.86 | 1.86 |
| 3.55 | 1.93 | 0.73 | 0.51 | 1.13 | 0 | 1.50 | 1.61 | 1.30 | 0 | 0.69 | 0.59 | 0 | 1.20 | 0.60 | 1.34 |
| 3.65 | 2.62 | 0.81 | 0.60 | 1.18 | 0 | 1.35 | 1.36 | 1.13 | 0 | 1.00 | 0.33 | 0 | 1.13 | 0.42 | 1.32 |
| 3.75 | 2.86 | 0.88 | 0.59 | 1.15 | 0 | 1.24 | 1.34 | 0.99 | 0 | 1.40 | 0.17 | 0.02 | 1.21 | 0.37 | 1.50 |
| 3.85 | 2.51 | 0.98 | 0.62 | 1.08 | 0.01 | 1.06 | 1.87 | 0.94 | 0 | 1.53 | 0.09 | 0.04 | 1.30 | 0.35 | 1.65 |
| 3.95 | 2.01 | 1.08 | 0.79 | 0.93 | 0.01 | 1.04 | 2.47 | 0.65 | 0 | 1.50 | 0.03 | 0.06 | 1.44 | 0.41 | 1.79 |
| 4.05 | 1.59 | 1.10 | 0.99 | 0.77 | 0.03 | 0.78 | 3.08 | 0.53 | 0 | 1.58 | 0.02 | 0.11 | 1.59 | 0.46 | 2.06 |
| 4.15 | 1.32 | 1.37 | 1.41 | 0.72 | 0.07 | 0.70 | 3.30 | 0.31 | 0.01 | 1.39 | 0.03 | 0.16 | 1.39 | 0.53 | 2.03 |
| 4.25 | 1.19 | 1.70 | 2.19 | 0.68 | 0.13 | 0.64 | 2.93 | 0.24 | 0.01 | 1.15 | 0.07 | 0.22 | 1.40 | 0.67 | 1.92 |
| 4.35 | 1.12 | 2.18 | 2.99 | 0.69 | 0.23 | 0.46 | 2.32 | 0.15 | 0.03 | 0.84 | 0.12 | 0.26 | 1.37 | 0.80 | 1.76 |
| 4.45 | 1.06 | 2.69 | 3.08 | 0.68 | 0.38 | 0.52 | 1.52 | 0.12 | 0.03 | 0.60 | 0.20 | 0.25 | 1.15 | 1.09 | 1.51 |
| 4.55 | 1.05 | 2.89 | 2.66 | 0.73 | 0.58 | 0.46 | 1.02 | 0.10 | 0.06 | 0.34 | 0.29 | 0.27 | 0.88 | 1.50 | 1.58 |
| 4.65 | 0.90 | 2.74 | 2.19 | 0.73 | 0.71 | 0.53 | 0.84 | 0.18 | 0.08 | 0.20 | 0.51 | 0.23 | 0.64 | 2.13 | 1.82 |
| 4.75 | 0.76 | 2.45 | 2.04 | 0.68 | 0.76 | 0.62 | 0.68 | 0.21 | 0.10 | 0.11 | 0.66 | 0.24 | 0.53 | 2.70 | 2.11 |
| 4.85 | 0.64 | 1.91 | 2.09 | 0.61 | 0.77 | 0.72 | 0.61 | 0.31 | 0.14 | 0.07 | 0.93 | 0.31 | 0.36 | 3.28 | 2.50 |
| 4.95 | 0.64 | 1.57 | 2.26 | 0.55 | 0.72 | 0.97 | 0.66 | 0.42 | 0.17 | 0.11 | 1.09 | 0.39 | 0.23 | 3.74 | 2.82 |
| 5.05 | 0.62 | 1.24 | 2.24 | 0.47 | 0.52 | 1.02 | 0.74 | 0.55 | 0.20 | 0.20 | 1.26 | 0.54 | 0.24 | 3.79 | 2.87 |
| 5.15 | 0.73 | 1.03 | 1.87 | 0.42 | 0.39 | 1.10 | 0.83 | 0.74 | 0.25 | 0.38 | 1.23 | 0.67 | 0.25 | 3.71 | 2.61 |
| 5.25 | 0.93 | 0.88 | 1.56 | 0.36 | 0.29 | 1.48 | 0.93 | 0.87 | 0.23 | 0.69 | 1.25 | 0.69 | 0.34 | 3.28 | 2.31 |
| 5.35 | 1.17 | 0.83 | 1.17 | 0.35 | 0.21 | 1.61 | 1.08 | 1.00 | 0.29 | 1.13 | 1.09 | 0.70 | 0.61 | 2.79 | 2.11 |
| 5.45 | 1.43 | 0.78 | 0.82 | 0.35 | 0.15 | 1.77 | 1.18 | 1.08 | 0.32 | 1.87 | 0.91 | 0.66 | 0.76 | 2.37 | 2.03 |
| 5.55 | 1.70 | 0.84 | 0.58 | 0.38 | 0.14 | 1.94 | 1.20 | 1.08 | 0.39 | 2.74 | 0.73 | 0.63 | 1.05 | 2.12 | 1.85 |
| 5.65 | 1.80 | 0.89 | 0.36 | 0.45 | 0.17 | 1.96 | 1.23 | 1.06 | 0.43 | 3.43 | 0.61 | 0.54 | 1.19 | 1.81 | 1.75 |
| 5.75 | 1.76 | 1.09 | 0.24 | 0.51 | 0.24 | 2.01 | 1.19 | 0.94 | 0.51 | 3.18 | 0.47 | 0.54 | 1.35 | 1.63 | 1.67 |
| 5.85 | 1.67 | 1.16 | 0.19 | 0.60 | 0.34 | 1.99 | 1.23 | 0.83 | 0.57 | 2.61 | 0.46 | 0.55 | 1.37 | 1.53 | 1.52 |
| 5.95 | 1.53 | 1.26 | 0.20 | 0.64 | 0.47 | 1.90 | 1.23 | 0.69 | 0.52 | 1.92 | 0.47 | 0.59 | 1.46 | 1.37 | 1.49 |

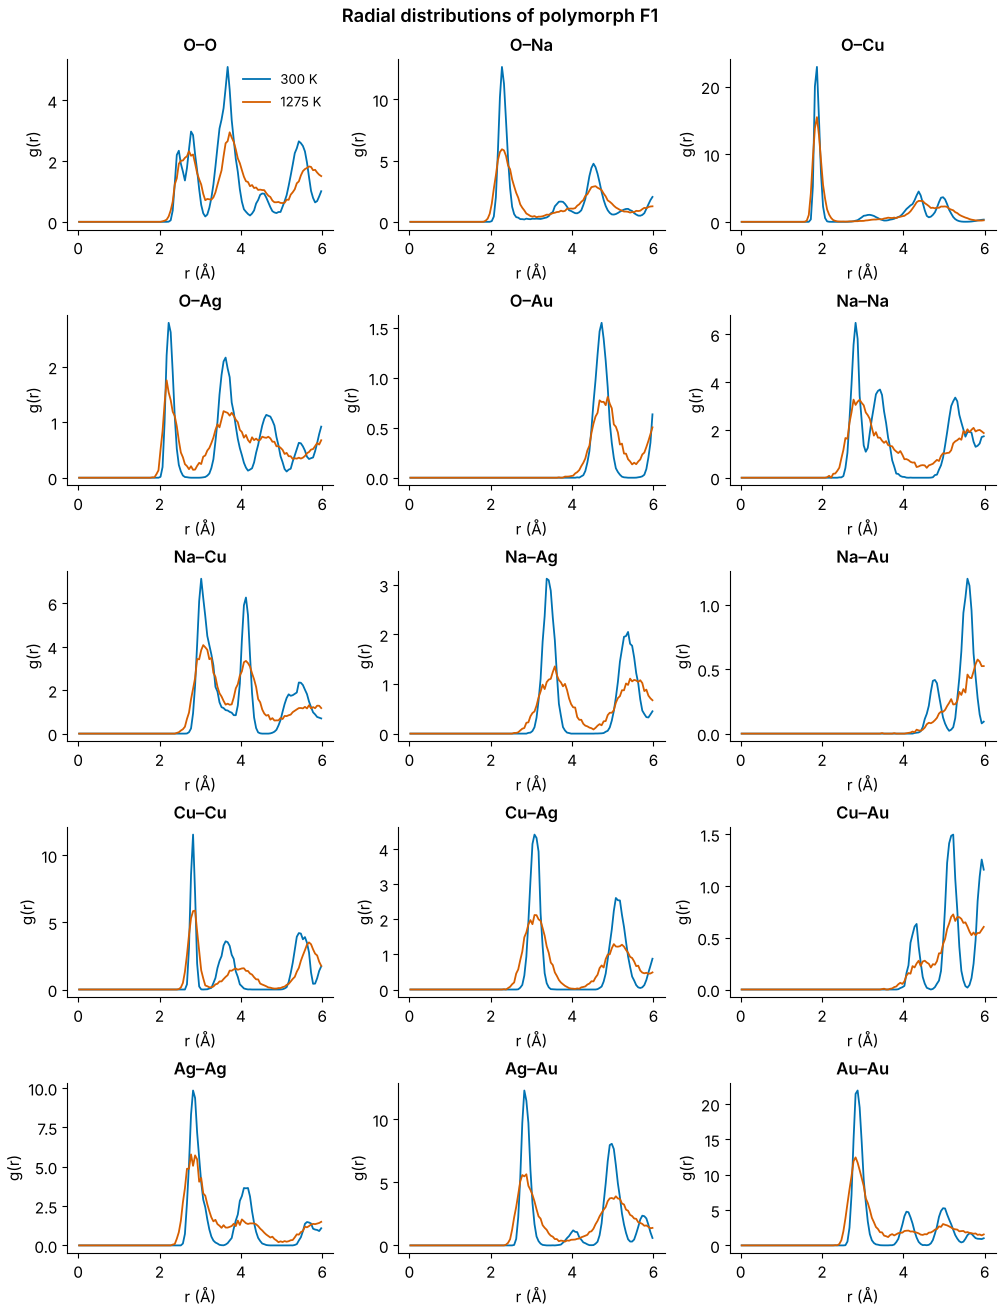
The radial distribution of each pair of elements in polymorph F1, at 300 and 1275 K.

The number of neighbours is the integral of 4πr²ρ g(r) out to the minimum after the first peak, on the finer steps. A peak under 0.8 doesn't count, and a pair is left out unless g(r), smoothed, then falls to under 1 and under 0.6 of the peak within the range gathered.

| T (K) | Pair | Peak (Å) | Height | Minimum (Å) | Of the second round the first | Of the first round the second |
| --- | --- | --- | --- | --- | --- | --- |
| 300 | O–O | 2.78 | 3.0 | 3.15 | 3.02 | 3.02 |
| 550 | O–O | 2.78 | 2.7 | 3.20 | 3.08 | 3.08 |
| 800 | O–O | 2.83 | 2.4 | 3.20 | 3.07 | 3.07 |
| 1025 | O–O | 2.73 | 2.3 | 3.20 | 3.10 | 3.10 |
| 1275 | O–O | 2.73 | 2.3 | 3.25 | 3.18 | 3.18 |
| 300 | O–Na | 2.27 | 12.6 | 2.85 | 2.53 | 5.06 |
| 550 | O–Na | 2.27 | 9.3 | 3.00 | 2.52 | 5.05 |
| 800 | O–Na | 2.27 | 7.8 | 3.10 | 2.54 | 5.08 |
| 1025 | O–Na | 2.33 | 6.9 | 3.05 | 2.51 | 5.03 |
| 1275 | O–Na | 2.27 | 5.9 | 3.15 | 2.54 | 5.08 |
| 300 | O–Cu | 1.88 | 22.9 | 2.35 | 2.00 | 4.00 |
| 550 | O–Cu | 1.88 | 19.6 | 2.50 | 2.00 | 4.00 |
| 800 | O–Cu | 1.88 | 17.3 | 2.50 | 2.00 | 4.00 |
| 1025 | O–Cu | 1.88 | 16.1 | 2.55 | 2.00 | 4.00 |
| 1275 | O–Cu | 1.88 | 15.5 | 2.55 | 2.00 | 4.01 |
| 300 | O–Ag | 2.23 | 2.8 | 2.90 | 0.50 | 1.00 |
| 550 | O–Ag | 2.23 | 2.5 | 2.90 | 0.50 | 1.00 |
| 800 | O–Ag | 2.27 | 1.9 | 2.90 | 0.50 | 1.00 |
| 1025 | O–Ag | 2.27 | 1.7 | 2.90 | 0.50 | 1.00 |
| 1275 | O–Ag | 2.18 | 1.8 | 2.85 | 0.49 | 0.99 |
| 300 | O–Au | 4.73 | 1.5 | 5.50 | 2.00 | 4.00 |
| 550 | O–Au | 4.67 | 1.2 | 5.55 | 2.00 | 4.00 |
| 800 | O–Au | 4.73 | 1.1 | 5.50 | 1.99 | 3.99 |
| 1025 | O–Au | 4.73 | 0.9 | 5.55 | 2.00 | 3.99 |
| 800 | Na–Na | 2.93 | 4.1 | 4.50 | 5.02 | 5.02 |
| 1025 | Na–Na | 2.93 | 3.6 | 4.50 | 5.01 | 5.01 |
| 1275 | Na–Na | 2.78 | 3.3 | 4.60 | 5.16 | 5.16 |
| 300 | Na–Cu | 3.03 | 7.1 | 3.85 | 4.74 | 4.74 |
| 550 | Na–Cu | 3.03 | 5.7 | 3.75 | 4.20 | 4.20 |
| 800 | Na–Cu | 3.03 | 5.0 | 3.75 | 4.06 | 4.06 |
| 300 | Na–Ag | 3.38 | 3.1 | 4.10 | 2.00 | 2.00 |
| 550 | Na–Ag | 3.53 | 2.1 | 4.35 | 2.00 | 2.00 |
| 800 | Na–Ag | 3.48 | 1.8 | 4.50 | 2.00 | 2.00 |
| 1025 | Na–Ag | 3.53 | 1.5 | 4.45 | 2.00 | 2.00 |
| 1275 | Na–Ag | 3.58 | 1.4 | 4.55 | 2.00 | 2.00 |
| 300 | Cu–Cu | 2.83 | 11.5 | 3.15 | 2.00 | 2.00 |
| 550 | Cu–Cu | 2.83 | 8.8 | 3.20 | 2.01 | 2.01 |
| 800 | Cu–Cu | 2.78 | 7.1 | 3.20 | 2.01 | 2.01 |
| 1025 | Cu–Cu | 2.83 | 6.6 | 3.25 | 2.02 | 2.02 |
| 1275 | Cu–Cu | 2.88 | 5.9 | 3.25 | 2.03 | 2.03 |
| 300 | Cu–Ag | 3.08 | 4.4 | 3.75 | 2.00 | 2.00 |
| 550 | Cu–Ag | 3.08 | 3.7 | 3.90 | 2.00 | 2.00 |
| 800 | Cu–Ag | 3.03 | 3.0 | 4.05 | 2.00 | 2.00 |
| 1025 | Cu–Ag | 3.12 | 2.5 | 4.00 | 2.00 | 2.00 |
| 1275 | Cu–Ag | 3.08 | 2.1 | 4.10 | 2.00 | 2.00 |
| 300 | Cu–Au | 5.23 | 1.5 | 5.60 | 2.50 | 2.50 |
| 550 | Cu–Au | 5.23 | 1.2 | 5.60 | 2.50 | 2.50 |
| 800 | Cu–Au | 5.23 | 1.0 | 5.65 | 2.55 | 2.55 |
| 300 | Ag–Ag | 2.83 | 9.8 | 3.55 | 4.00 | 4.00 |
| 550 | Ag–Ag | 2.83 | 7.9 | 3.50 | 3.98 | 3.98 |
| 800 | Ag–Ag | 2.78 | 7.6 | 3.55 | 4.04 | 4.04 |
| 1025 | Ag–Ag | 2.83 | 6.7 | 3.55 | 4.09 | 4.09 |
| 1275 | Ag–Ag | 2.78 | 5.8 | 5.05 | 7.93 | 7.93 |
| 300 | Ag–Au | 2.83 | 12.3 | 3.50 | 4.00 | 4.00 |
| 550 | Ag–Au | 2.83 | 9.1 | 3.55 | 4.00 | 4.00 |
| 800 | Ag–Au | 2.83 | 7.7 | 3.65 | 4.01 | 4.01 |
| 1025 | Ag–Au | 2.88 | 7.0 | 3.75 | 4.04 | 4.04 |
| 1275 | Ag–Au | 2.88 | 5.6 | 3.85 | 4.06 | 4.06 |
| 300 | Au–Au | 2.88 | 21.9 | 3.60 | 8.00 | 8.00 |
| 550 | Au–Au | 2.88 | 17.3 | 3.55 | 8.00 | 8.00 |
| 800 | Au–Au | 2.88 | 15.8 | 3.55 | 7.98 | 7.98 |
| 1025 | Au–Au | 2.83 | 13.6 | 3.60 | 8.03 | 8.03 |

## Vibrational spectra

Each element's spectrum is the power of the Fourier transform of its velocities, in overlapping windows of 4 ps, with the frequencies corrected for the time step. For comparison the 1080 harmonic modes of the same box were found at 0 K by finite displacements, up to 20.4 THz, and 24 of them are imaginary, down to 14.37i THz. Those are counted as real here. The difference between the two is from expansion and anharmonic motion.

The spectrum of O in 1/THz, smoothed by a Gaussian of σ = 0.30 THz, up to 23.2 THz and without the empty rows:

| THz | Harmonic | 300 K | 550 K | 800 K | 1025 K | 1275 K |
| --- | --- | --- | --- | --- | --- | --- |
| 0.25 | 0.001 | 0.001 | 0.001 | 0.002 | 0.001 | 0.002 |
| 0.75 | 0.003 | 0.004 | 0.005 | 0.007 | 0.006 | 0.008 |
| 1.25 | 0.006 | 0.010 | 0.011 | 0.013 | 0.012 | 0.016 |
| 1.75 | 0.011 | 0.016 | 0.018 | 0.019 | 0.019 | 0.022 |
| 2.25 | 0.025 | 0.023 | 0.023 | 0.024 | 0.022 | 0.025 |
| 2.75 | 0.030 | 0.026 | 0.025 | 0.025 | 0.026 | 0.031 |
| 3.25 | 0.025 | 0.028 | 0.031 | 0.033 | 0.035 | 0.040 |
| 3.75 | 0.030 | 0.038 | 0.038 | 0.038 | 0.041 | 0.041 |
| 4.25 | 0.035 | 0.034 | 0.031 | 0.030 | 0.034 | 0.036 |
| 4.75 | 0.036 | 0.023 | 0.026 | 0.029 | 0.032 | 0.036 |
| 5.25 | 0.036 | 0.027 | 0.031 | 0.033 | 0.036 | 0.042 |
| 5.75 | 0.035 | 0.032 | 0.033 | 0.037 | 0.040 | 0.048 |
| 6.25 | 0.028 | 0.033 | 0.036 | 0.042 | 0.047 | 0.051 |
| 6.75 | 0.023 | 0.038 | 0.044 | 0.051 | 0.053 | 0.053 |
| 7.25 | 0.062 | 0.059 | 0.055 | 0.056 | 0.058 | 0.056 |
| 7.75 | 0.102 | 0.073 | 0.065 | 0.062 | 0.061 | 0.058 |
| 8.25 | 0.077 | 0.067 | 0.068 | 0.067 | 0.063 | 0.059 |
| 8.75 | 0.039 | 0.059 | 0.070 | 0.070 | 0.064 | 0.061 |
| 9.25 | 0.061 | 0.067 | 0.070 | 0.068 | 0.061 | 0.060 |
| 9.75 | 0.062 | 0.067 | 0.063 | 0.059 | 0.057 | 0.057 |
| 10.25 | 0.069 | 0.051 | 0.056 | 0.052 | 0.052 | 0.054 |
| 10.75 | 0.038 | 0.047 | 0.048 | 0.046 | 0.048 | 0.052 |
| 11.25 | 0.055 | 0.036 | 0.039 | 0.042 | 0.047 | 0.049 |
| 11.75 | 0.021 | 0.031 | 0.036 | 0.042 | 0.047 | 0.050 |
| 12.25 | 0.003 | 0.029 | 0.038 | 0.045 | 0.052 | 0.055 |
| 12.75 | 0.018 | 0.030 | 0.043 | 0.052 | 0.057 | 0.060 |
| 13.25 | 0.035 | 0.034 | 0.050 | 0.057 | 0.063 | 0.065 |
| 13.75 | 0.047 | 0.039 | 0.057 | 0.062 | 0.069 | 0.068 |
| 14.25 | 0.092 | 0.049 | 0.065 | 0.067 | 0.072 | 0.071 |
| 14.75 | 0.085 | 0.073 | 0.074 | 0.072 | 0.075 | 0.073 |
| 15.25 | 0.061 | 0.093 | 0.084 | 0.079 | 0.078 | 0.075 |
| 15.75 | 0.065 | 0.112 | 0.086 | 0.082 | 0.079 | 0.076 |
| 16.25 | 0.079 | 0.102 | 0.084 | 0.084 | 0.081 | 0.076 |
| 16.75 | 0.100 | 0.086 | 0.088 | 0.084 | 0.082 | 0.073 |
| 17.25 | 0.120 | 0.090 | 0.093 | 0.083 | 0.075 | 0.065 |
| 17.75 | 0.151 | 0.098 | 0.088 | 0.076 | 0.060 | 0.051 |
| 18.25 | 0.091 | 0.099 | 0.068 | 0.056 | 0.045 | 0.038 |
| 18.75 | 0.070 | 0.072 | 0.047 | 0.037 | 0.032 | 0.028 |
| 19.25 | 0.032 | 0.039 | 0.031 | 0.025 | 0.023 | 0.020 |
| 19.75 | 0.019 | 0.024 | 0.020 | 0.018 | 0.016 | 0.015 |
| 20.25 | 0.016 | 0.013 | 0.013 | 0.013 | 0.012 | 0.012 |
| 20.75 | 0.003 | 0.006 | 0.008 | 0.009 | 0.010 | 0.009 |
| 21.25 | 0.000 | 0.004 | 0.006 | 0.007 | 0.008 | 0.008 |
| 21.75 | 0.000 | 0.003 | 0.005 | 0.006 | 0.006 | 0.006 |
| 22.25 | 0.000 | 0.002 | 0.004 | 0.005 | 0.005 | 0.005 |
| 22.75 | 0.000 | 0.002 | 0.003 | 0.004 | 0.004 | 0.005 |
| 23.25 | 0.000 | 0.002 | 0.003 | 0.003 | 0.004 | 0.004 |

The spectrum of Na in 1/THz, smoothed by a Gaussian of σ = 0.30 THz, up to 23.2 THz and without the empty rows:

| THz | Harmonic | 300 K | 550 K | 800 K | 1025 K | 1275 K |
| --- | --- | --- | --- | --- | --- | --- |
| 0.25 | 0.001 | 0.001 | 0.002 | 0.004 | 0.004 | 0.007 |
| 0.75 | 0.003 | 0.007 | 0.012 | 0.016 | 0.014 | 0.022 |
| 1.25 | 0.008 | 0.021 | 0.031 | 0.035 | 0.033 | 0.042 |
| 1.75 | 0.013 | 0.043 | 0.047 | 0.053 | 0.051 | 0.056 |
| 2.25 | 0.036 | 0.055 | 0.052 | 0.057 | 0.057 | 0.065 |
| 2.75 | 0.078 | 0.063 | 0.057 | 0.062 | 0.065 | 0.080 |
| 3.25 | 0.083 | 0.063 | 0.066 | 0.073 | 0.080 | 0.102 |
| 3.75 | 0.062 | 0.075 | 0.077 | 0.088 | 0.098 | 0.116 |
| 4.25 | 0.088 | 0.080 | 0.079 | 0.094 | 0.111 | 0.121 |
| 4.75 | 0.079 | 0.084 | 0.102 | 0.115 | 0.126 | 0.134 |
| 5.25 | 0.110 | 0.124 | 0.129 | 0.132 | 0.134 | 0.151 |
| 5.75 | 0.145 | 0.115 | 0.123 | 0.139 | 0.148 | 0.167 |
| 6.25 | 0.079 | 0.118 | 0.155 | 0.179 | 0.179 | 0.171 |
| 6.75 | 0.127 | 0.198 | 0.209 | 0.198 | 0.178 | 0.168 |
| 7.25 | 0.214 | 0.226 | 0.201 | 0.187 | 0.180 | 0.154 |
| 7.75 | 0.234 | 0.200 | 0.203 | 0.176 | 0.167 | 0.122 |
| 8.25 | 0.239 | 0.200 | 0.162 | 0.127 | 0.112 | 0.085 |
| 8.75 | 0.189 | 0.135 | 0.102 | 0.079 | 0.070 | 0.057 |
| 9.25 | 0.114 | 0.073 | 0.057 | 0.048 | 0.044 | 0.037 |
| 9.75 | 0.049 | 0.036 | 0.031 | 0.029 | 0.028 | 0.026 |
| 10.25 | 0.012 | 0.016 | 0.019 | 0.019 | 0.019 | 0.019 |
| 10.75 | 0.003 | 0.009 | 0.013 | 0.014 | 0.015 | 0.015 |
| 11.25 | 0.003 | 0.006 | 0.009 | 0.011 | 0.012 | 0.012 |
| 11.75 | 0.001 | 0.005 | 0.007 | 0.008 | 0.009 | 0.010 |
| 12.25 | 0.000 | 0.005 | 0.006 | 0.007 | 0.008 | 0.008 |
| 12.75 | 0.001 | 0.005 | 0.006 | 0.006 | 0.007 | 0.007 |
| 13.25 | 0.002 | 0.004 | 0.005 | 0.006 | 0.006 | 0.006 |
| 13.75 | 0.004 | 0.004 | 0.005 | 0.005 | 0.006 | 0.005 |
| 14.25 | 0.005 | 0.003 | 0.004 | 0.004 | 0.005 | 0.005 |
| 14.75 | 0.003 | 0.003 | 0.004 | 0.004 | 0.004 | 0.004 |
| 15.25 | 0.001 | 0.003 | 0.004 | 0.004 | 0.004 | 0.003 |
| 15.75 | 0.001 | 0.004 | 0.003 | 0.003 | 0.003 | 0.003 |
| 16.25 | 0.002 | 0.003 | 0.003 | 0.003 | 0.003 | 0.003 |
| 16.75 | 0.002 | 0.002 | 0.002 | 0.002 | 0.002 | 0.002 |
| 17.25 | 0.002 | 0.002 | 0.002 | 0.002 | 0.002 | 0.002 |
| 17.75 | 0.002 | 0.001 | 0.002 | 0.002 | 0.002 | 0.002 |
| 18.25 | 0.001 | 0.001 | 0.001 | 0.001 | 0.001 | 0.001 |
| 18.75 | 0.000 | 0.001 | 0.001 | 0.001 | 0.001 | 0.001 |
| 19.25 | 0.000 | 0.001 | 0.001 | 0.001 | 0.001 | 0.001 |
| 19.75 | 0.000 | 0.000 | 0.001 | 0.001 | 0.001 | 0.001 |
| 20.25 | 0.000 | 0.000 | 0.001 | 0.001 | 0.001 | 0.001 |
| 20.75 | 0.000 | 0.000 | 0.000 | 0.001 | 0.001 | 0.001 |
| 21.25 | 0.000 | 0.000 | 0.000 | 0.000 | 0.001 | 0.001 |
| 21.75 | 0.000 | 0.000 | 0.000 | 0.000 | 0.001 | 0.001 |
| 22.25 | 0.000 | 0.000 | 0.000 | 0.000 | 0.000 | 0.001 |

The spectrum of Cu in 1/THz, smoothed by a Gaussian of σ = 0.30 THz, up to 23.2 THz and without the empty rows:

| THz | Harmonic | 300 K | 550 K | 800 K | 1025 K | 1275 K |
| --- | --- | --- | --- | --- | --- | --- |
| 0.25 | 0.004 | 0.003 | 0.003 | 0.006 | 0.005 | 0.008 |
| 0.75 | 0.009 | 0.013 | 0.015 | 0.023 | 0.019 | 0.027 |
| 1.25 | 0.022 | 0.031 | 0.035 | 0.043 | 0.041 | 0.055 |
| 1.75 | 0.033 | 0.055 | 0.062 | 0.068 | 0.065 | 0.076 |
| 2.25 | 0.067 | 0.081 | 0.082 | 0.083 | 0.074 | 0.081 |
| 2.75 | 0.094 | 0.089 | 0.080 | 0.078 | 0.076 | 0.090 |
| 3.25 | 0.081 | 0.092 | 0.096 | 0.100 | 0.106 | 0.115 |
| 3.75 | 0.113 | 0.140 | 0.129 | 0.121 | 0.131 | 0.117 |
| 4.25 | 0.151 | 0.140 | 0.124 | 0.105 | 0.116 | 0.107 |
| 4.75 | 0.133 | 0.111 | 0.131 | 0.122 | 0.123 | 0.118 |
| 5.25 | 0.123 | 0.117 | 0.126 | 0.128 | 0.131 | 0.132 |
| 5.75 | 0.113 | 0.129 | 0.120 | 0.126 | 0.134 | 0.135 |
| 6.25 | 0.158 | 0.128 | 0.119 | 0.123 | 0.124 | 0.116 |
| 6.75 | 0.099 | 0.100 | 0.100 | 0.099 | 0.092 | 0.089 |
| 7.25 | 0.076 | 0.081 | 0.077 | 0.072 | 0.070 | 0.068 |
| 7.75 | 0.075 | 0.061 | 0.064 | 0.061 | 0.065 | 0.062 |
| 8.25 | 0.051 | 0.056 | 0.062 | 0.060 | 0.066 | 0.068 |
| 8.75 | 0.034 | 0.058 | 0.069 | 0.069 | 0.070 | 0.070 |
| 9.25 | 0.047 | 0.068 | 0.066 | 0.070 | 0.064 | 0.055 |
| 9.75 | 0.094 | 0.060 | 0.051 | 0.045 | 0.037 | 0.033 |
| 10.25 | 0.062 | 0.032 | 0.028 | 0.025 | 0.022 | 0.021 |
| 10.75 | 0.010 | 0.016 | 0.017 | 0.016 | 0.015 | 0.016 |
| 11.25 | 0.011 | 0.010 | 0.011 | 0.011 | 0.012 | 0.013 |
| 11.75 | 0.006 | 0.006 | 0.008 | 0.009 | 0.010 | 0.011 |
| 12.25 | 0.000 | 0.004 | 0.007 | 0.009 | 0.010 | 0.012 |
| 12.75 | 0.000 | 0.004 | 0.007 | 0.009 | 0.011 | 0.012 |
| 13.25 | 0.002 | 0.004 | 0.008 | 0.010 | 0.011 | 0.013 |
| 13.75 | 0.004 | 0.005 | 0.009 | 0.011 | 0.013 | 0.014 |
| 14.25 | 0.006 | 0.007 | 0.010 | 0.012 | 0.015 | 0.017 |
| 14.75 | 0.005 | 0.012 | 0.012 | 0.015 | 0.018 | 0.019 |
| 15.25 | 0.005 | 0.015 | 0.016 | 0.019 | 0.021 | 0.022 |
| 15.75 | 0.016 | 0.019 | 0.020 | 0.024 | 0.025 | 0.025 |
| 16.25 | 0.030 | 0.019 | 0.024 | 0.029 | 0.029 | 0.028 |
| 16.75 | 0.032 | 0.019 | 0.029 | 0.033 | 0.032 | 0.029 |
| 17.25 | 0.042 | 0.025 | 0.035 | 0.035 | 0.031 | 0.027 |
| 17.75 | 0.050 | 0.039 | 0.037 | 0.034 | 0.026 | 0.022 |
| 18.25 | 0.038 | 0.052 | 0.033 | 0.026 | 0.021 | 0.017 |
| 18.75 | 0.049 | 0.042 | 0.025 | 0.018 | 0.015 | 0.013 |
| 19.25 | 0.022 | 0.023 | 0.017 | 0.013 | 0.011 | 0.009 |
| 19.75 | 0.015 | 0.015 | 0.011 | 0.009 | 0.007 | 0.006 |
| 20.25 | 0.013 | 0.008 | 0.007 | 0.006 | 0.005 | 0.005 |
| 20.75 | 0.003 | 0.003 | 0.004 | 0.004 | 0.004 | 0.004 |
| 21.25 | 0.000 | 0.001 | 0.002 | 0.003 | 0.003 | 0.003 |
| 21.75 | 0.000 | 0.001 | 0.002 | 0.002 | 0.002 | 0.002 |
| 22.25 | 0.000 | 0.001 | 0.001 | 0.002 | 0.002 | 0.002 |
| 22.75 | 0.000 | 0.001 | 0.001 | 0.001 | 0.002 | 0.002 |
| 23.25 | 0.000 | 0.000 | 0.001 | 0.001 | 0.001 | 0.001 |

The spectrum of Ag in 1/THz, smoothed by a Gaussian of σ = 0.30 THz, up to 23.2 THz and without the empty rows:

| THz | Harmonic | 300 K | 550 K | 800 K | 1025 K | 1275 K |
| --- | --- | --- | --- | --- | --- | --- |
| 0.25 | 0.009 | 0.010 | 0.010 | 0.013 | 0.020 | 0.034 |
| 0.75 | 0.031 | 0.052 | 0.058 | 0.070 | 0.087 | 0.116 |
| 1.25 | 0.107 | 0.141 | 0.139 | 0.155 | 0.169 | 0.182 |
| 1.75 | 0.214 | 0.211 | 0.208 | 0.214 | 0.218 | 0.229 |
| 2.25 | 0.276 | 0.255 | 0.256 | 0.265 | 0.251 | 0.262 |
| 2.75 | 0.326 | 0.320 | 0.308 | 0.310 | 0.281 | 0.254 |
| 3.25 | 0.313 | 0.282 | 0.278 | 0.251 | 0.243 | 0.217 |
| 3.75 | 0.184 | 0.188 | 0.194 | 0.185 | 0.195 | 0.186 |
| 4.25 | 0.186 | 0.198 | 0.188 | 0.179 | 0.175 | 0.160 |
| 4.75 | 0.193 | 0.164 | 0.154 | 0.140 | 0.129 | 0.116 |
| 5.25 | 0.076 | 0.072 | 0.076 | 0.073 | 0.073 | 0.072 |
| 5.75 | 0.021 | 0.027 | 0.033 | 0.037 | 0.040 | 0.045 |
| 6.25 | 0.003 | 0.011 | 0.017 | 0.021 | 0.025 | 0.028 |
| 6.75 | 0.001 | 0.007 | 0.012 | 0.015 | 0.018 | 0.020 |
| 7.25 | 0.005 | 0.008 | 0.010 | 0.013 | 0.015 | 0.016 |
| 7.75 | 0.010 | 0.011 | 0.011 | 0.012 | 0.013 | 0.013 |
| 8.25 | 0.011 | 0.011 | 0.011 | 0.011 | 0.011 | 0.010 |
| 8.75 | 0.005 | 0.007 | 0.008 | 0.009 | 0.008 | 0.008 |
| 9.25 | 0.003 | 0.006 | 0.007 | 0.007 | 0.007 | 0.007 |
| 9.75 | 0.004 | 0.006 | 0.005 | 0.005 | 0.005 | 0.005 |
| 10.25 | 0.009 | 0.004 | 0.004 | 0.004 | 0.004 | 0.004 |
| 10.75 | 0.004 | 0.003 | 0.003 | 0.003 | 0.003 | 0.003 |
| 11.25 | 0.005 | 0.002 | 0.002 | 0.002 | 0.002 | 0.002 |
| 11.75 | 0.001 | 0.001 | 0.001 | 0.001 | 0.001 | 0.001 |
| 12.25 | 0.000 | 0.001 | 0.001 | 0.001 | 0.001 | 0.001 |
| 12.75 | 0.000 | 0.000 | 0.001 | 0.001 | 0.001 | 0.001 |
| 13.25 | 0.000 | 0.000 | 0.000 | 0.001 | 0.001 | 0.001 |
| 13.75 | 0.000 | 0.000 | 0.000 | 0.000 | 0.001 | 0.001 |
| 14.25 | 0.000 | 0.000 | 0.000 | 0.000 | 0.000 | 0.001 |

The spectrum of Au in 1/THz, smoothed by a Gaussian of σ = 0.30 THz, up to 23.2 THz and without the empty rows:

| THz | Harmonic | 300 K | 550 K | 800 K | 1025 K | 1275 K |
| --- | --- | --- | --- | --- | --- | --- |
| 0.25 | 0.018 | 0.020 | 0.017 | 0.020 | 0.027 | 0.045 |
| 0.75 | 0.061 | 0.084 | 0.081 | 0.088 | 0.105 | 0.148 |
| 1.25 | 0.146 | 0.159 | 0.171 | 0.187 | 0.220 | 0.250 |
| 1.75 | 0.259 | 0.266 | 0.302 | 0.307 | 0.323 | 0.309 |
| 2.25 | 0.406 | 0.393 | 0.388 | 0.368 | 0.333 | 0.296 |
| 2.75 | 0.326 | 0.315 | 0.296 | 0.285 | 0.255 | 0.237 |
| 3.25 | 0.213 | 0.208 | 0.211 | 0.203 | 0.205 | 0.190 |
| 3.75 | 0.188 | 0.193 | 0.189 | 0.188 | 0.188 | 0.168 |
| 4.25 | 0.238 | 0.197 | 0.171 | 0.165 | 0.146 | 0.137 |
| 4.75 | 0.117 | 0.108 | 0.100 | 0.097 | 0.089 | 0.089 |
| 5.25 | 0.019 | 0.033 | 0.037 | 0.043 | 0.045 | 0.050 |
| 5.75 | 0.002 | 0.010 | 0.015 | 0.020 | 0.023 | 0.028 |
| 6.25 | 0.000 | 0.005 | 0.008 | 0.011 | 0.014 | 0.017 |
| 6.75 | 0.000 | 0.003 | 0.005 | 0.007 | 0.009 | 0.011 |
| 7.25 | 0.000 | 0.002 | 0.003 | 0.004 | 0.006 | 0.007 |
| 7.75 | 0.000 | 0.001 | 0.002 | 0.003 | 0.004 | 0.005 |
| 8.25 | 0.000 | 0.001 | 0.001 | 0.002 | 0.002 | 0.003 |
| 8.75 | 0.000 | 0.000 | 0.001 | 0.001 | 0.002 | 0.002 |
| 9.25 | 0.000 | 0.000 | 0.000 | 0.001 | 0.001 | 0.001 |
| 9.75 | 0.000 | 0.000 | 0.000 | 0.000 | 0.001 | 0.001 |
| 10.25 | 0.000 | 0.000 | 0.000 | 0.000 | 0.000 | 0.001 |

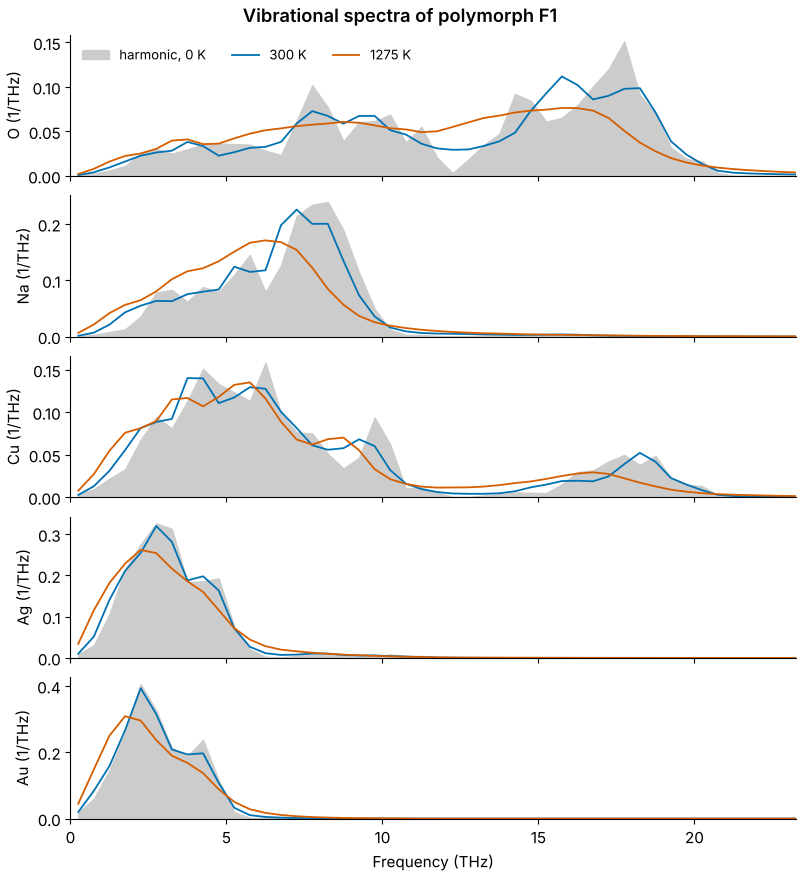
Each element's vibrational spectrum in polymorph F1, from its velocities at 300 and 1275 K, over the harmonic spectrum of the same box at 0 K (grey). Each curve has an area of 1.

Each element's mean frequency is the first moment of its spectrum before smoothing, from 0.2 THz to a quarter above the highest harmonic mode. Broad tails count in it, so it can rise while the peaks fall. The table has it in THz, with the error from the scatter between parts of the run, and its change from the harmonic one.

| Element | Harmonic | 300 K | 550 K | 800 K | 1025 K | 1275 K |
| --- | --- | --- | --- | --- | --- | --- |
| O | 12.38 | 12.43 ± 0.10 (+0.4%) | 12.15 ± 0.07 (−1.8%) | 11.91 ± 0.03 (−3.8%) | 11.75 ± 0.03 (−5.1%) | 11.43 ± 0.04 (−7.6%) |
| Na | 6.75 | 6.57 ± 0.01 (−2.7%) | 6.46 ± 0.02 (−4.4%) | 6.26 ± 0.04 (−7.3%) | 6.20 ± 0.04 (−8.2%) | 5.90 ± 0.03 (−12.6%) |
| Cu | 7.69 | 7.44 ± 0.08 (−3.3%) | 7.38 ± 0.08 (−4.1%) | 7.33 ± 0.06 (−4.8%) | 7.24 ± 0.02 (−5.9%) | 7.02 ± 0.06 (−8.7%) |
| Ag | 3.26 | 3.25 ± 0.02 (−0.5%) | 3.28 ± 0.03 (+0.4%) | 3.24 ± 0.04 (−0.7%) | 3.23 ± 0.01 (−1.1%) | 3.14 ± 0.01 (−3.7%) |
| Au | 2.79 | 2.78 ± 0.02 (−0.3%) | 2.76 ± 0.02 (−0.9%) | 2.76 ± 0.02 (−0.8%) | 2.72 ± 0.02 (−2.4%) | 2.66 ± 0.02 (−4.4%) |

## Warnings and later runs


